# The electronic structure of BaMgZnCd2O5, state by state (part 2 of 2)

The nominal charges in BaMgZnCd2O5 are Ba +2, Mg +2, Zn +2, Cd +2 and O -2. A search with a learned interatomic potential found its low states, of which a few were chosen to stand for the rest. The states were relaxed in DFT (VASP 6.6.1, r²SCAN+rVV10, PAW, a cutoff of 600 eV, no spin-orbit coupling and no U), keeping their symmetry. They were picked by the potential's energies, as the lowest states of the close polymorphs and of some unlike ones, with samples of the orderings, so some low states are left out. The relaxations used a coarser k-mesh than the final energies and bands. A structure is given by its space group, its conventional cell in Å and degrees, and one atom of each site, with its Wyckoff position and fractional coordinates. Wave vectors and meshes refer to the primitive cell that was calculated, which isn't always the one printed. An atom's neighbours are those within 1.2 times the distance of its nearest, with each distance scaled by the two atoms' covalent radii, and any within the sum of those radii.

F2-194, an ordering of polymorph F3, has 40 atoms in the cell that was calculated.
Relaxed:
P1; a 5.704, b 5.704, c 17.687, α 89.9, β 89.9, γ 75.8
Ba 0.828 0.672 0.431
Ba 0.826 0.173 0.763
Ba 0.328 0.172 0.429
Ba 0.326 0.673 0.763
Mg 0.572 0.420 0.115
Mg 0.328 0.678 0.951
Mg 0.327 0.175 0.230
Mg 0.831 0.175 0.951
Zn 0.079 0.434 0.060
Zn 0.826 0.673 0.885
Zn 0.093 0.941 0.113
Zn 0.587 0.927 0.060
Cd 0.329 0.673 0.304
Cd 0.829 0.677 0.229
Cd 0.825 0.673 0.642
Cd 0.827 0.172 0.554
Cd 0.826 0.175 0.304
Cd 0.326 0.173 0.882
Cd 0.325 0.173 0.637
Cd 0.326 0.673 0.554
O 0.091 0.409 0.301
O 0.334 0.667 0.429
O 0.332 0.180 0.114
O 0.093 0.939 0.225
O 0.057 0.432 0.948
O 0.313 0.670 0.062
O 0.824 0.672 0.770
O 0.069 0.916 0.891
O 0.074 0.425 0.556
O 0.073 0.919 0.638
O 0.561 0.939 0.301
O 0.834 0.165 0.429
O 0.802 0.650 0.109
O 0.561 0.407 0.227
O 0.585 0.904 0.948
O 0.823 0.161 0.062
O 0.324 0.173 0.759
O 0.579 0.426 0.892
O 0.577 0.922 0.556
O 0.579 0.425 0.637
Ba has 8 O at 2.80–2.97 Å; Mg has 5 O at 1.96–2.33 Å; Zn has 4 or 5 O at 1.95–2.23 Å; Cd has 5 O at 2.14–2.42 Å.
By those neighbours, the Ba polyhedra share corners, edges and faces with one another and form sheets; the Mg polyhedra share corners and edges with one another and form sheets; the Zn polyhedra share corners with one another and form sheets; the Cd polyhedra share corners and edges with one another and form sheets. All the bonds between cations and anions together form a three-dimensional network.
Volume 13.95 Å³/atom. Energy +16.9 meV/atom above DFT's lowest, where the learned potential had +14.6 above its own lowest of these.
On the final k-mesh, 4×4×2, the largest force is 0.035 eV/Å.
The gap is 0.83 eV, and direct to within 0.005 eV.
The valence top lies at k = (0.000, 0.000, 0.500) in the calculated cell's axes, and is, by the weights at the k-mesh's own edge, 74% O p, 14% Cd d and 10% Zn d. Its inverse masses along x, y and z are 1.42, 0.93 and 0.02 per electron mass.
The conduction bottom lies at k = (0.000, 0.000, 0.000) in the calculated cell's axes, and is, by the weights at the k-mesh's own edge, 42% Cd s, 22% O s, 18% O p and 7% Zn s. Its inverse masses along x, y and z are 3.37, 3.36 and 3.58 per electron mass.
The relaxation and the bands in r²SCAN+rVV10 took 7393 s on 16 CPU cores (AMD EPYC).
In our DFT code, on that code's own k-mesh, r²SCAN without rVV10 gives a gap of 0.88 eV and the hybrid with 22.2% exact exchange 2.56 eV. That share is 1/ε∞, with ε∞ = 4.50 from r²SCAN's linear response for F1-1, since this one's own ε∞ wasn't calculated. Adding the shift gives 2.51 eV.

F2-46, an ordering of polymorph F3, has 40 atoms in the cell that was calculated.
The relaxation didn't finish. Its last structure:
P1; a 5.734, b 5.739, c 17.447, α 90.0, β 90.0, γ 104.1
Ba 0.828 0.325 0.574
Ba 0.827 0.827 0.243
Ba 0.327 0.826 0.575
Ba 0.328 0.325 0.240
Mg 0.568 0.585 0.878
Mg 0.063 0.579 0.936
Mg 0.829 0.328 0.116
Mg 0.830 0.827 0.050
Zn 0.828 0.823 0.696
Zn 0.333 0.828 0.765
Zn 0.096 0.057 0.878
Zn 0.602 0.062 0.936
Cd 0.329 0.328 0.697
Cd 0.829 0.323 0.770
Cd 0.328 0.322 0.043
Cd 0.827 0.326 0.360
Cd 0.827 0.826 0.453
Cd 0.326 0.823 0.119
Cd 0.327 0.826 0.367
Cd 0.327 0.326 0.449
O 0.085 0.596 0.700
O 0.323 0.326 0.572
O 0.336 0.831 0.882
O 0.068 0.049 0.765
O 0.049 0.579 0.050
O 0.283 0.352 0.921
O 0.828 0.329 0.232
O 0.054 0.077 0.115
O 0.071 0.577 0.447
O 0.076 0.078 0.367
O 0.570 0.061 0.698
O 0.828 0.825 0.582
O 0.782 0.353 0.891
O 0.585 0.608 0.764
O 0.604 0.076 0.050
O 0.836 0.830 0.934
O 0.331 0.830 0.242
O 0.599 0.576 0.114
O 0.584 0.076 0.447
O 0.578 0.574 0.368
Ba has 8 O at 2.73–2.89 Å; Mg has 5 O at 1.97–2.17 Å; Zn has 4 or 5 O at 1.91–2.25 Å; Cd has 5 O at 2.14–2.43 Å.
By those neighbours, the Ba polyhedra share corners, edges and faces with one another and form sheets; the Mg polyhedra share corners and edges with one another and form sheets; the Zn polyhedra share corners and edges with one another and form chains; the Cd polyhedra share corners and edges with one another and form sheets. All the bonds between cations and anions together form a three-dimensional network.
Volume 13.92 Å³/atom. Energy +11.8 meV/atom above DFT's lowest, where the learned potential had +10.4 above its own lowest of these.
On the final k-mesh, 4×4×2, the largest force is 0.027 eV/Å.
The gap is 1.04 eV, and direct to within 0.005 eV.
The valence top lies at k = (0.000, 0.000, 0.500) in the calculated cell's axes, and is, by the weights at the k-mesh's own edge, 74% O p, 16% Cd d and 8% Zn d. Its inverse masses along x, y and z are 1.36, 0.99 and 0.01 per electron mass.
The conduction bottom lies at k = (0.000, 0.000, 0.000) in the calculated cell's axes, and is, by the weights at the k-mesh's own edge, 38% Cd s, 23% O s, 20% O p and 9% Zn s. Its inverse masses along x, y and z are 3.31, 3.39 and 3.67 per electron mass.
The relaxation and the bands in r²SCAN+rVV10 took 12707 s on 16 CPU cores (AMD EPYC).
In our DFT code, on that code's own k-mesh, r²SCAN without rVV10 gives a gap of 1.10 eV and the hybrid with 22.2% exact exchange 2.80 eV. That share is 1/ε∞, with ε∞ = 4.50 from r²SCAN's linear response for F1-1, since this one's own ε∞ wasn't calculated. Adding the shift gives 2.74 eV.

F2-486, an ordering of polymorph F3, has 40 atoms in the cell that was calculated.
Relaxed:
P1; a 5.703, b 5.725, c 17.540, α 89.7, β 89.9, γ 76.6
Ba 0.180 0.331 0.427
Ba 0.169 0.823 0.752
Ba 0.673 0.823 0.432
Ba 0.675 0.329 0.751
Mg 0.672 0.321 0.944
Mg 0.175 0.323 0.877
Mg 0.672 0.839 0.240
Mg 0.916 0.083 0.126
Zn 0.675 0.329 0.308
Zn 0.161 0.320 0.241
Zn 0.423 0.078 0.063
Zn 0.671 0.827 0.632
Cd 0.432 0.567 0.129
Cd 0.922 0.579 0.061
Cd 0.176 0.325 0.638
Cd 0.172 0.829 0.554
Cd 0.169 0.835 0.307
Cd 0.173 0.827 0.946
Cd 0.666 0.830 0.871
Cd 0.677 0.326 0.550
O 0.929 0.572 0.299
O 0.688 0.321 0.422
O 0.671 0.858 0.127
O 0.894 0.091 0.241
O 0.921 0.549 0.936
O 0.682 0.306 0.058
O 0.178 0.321 0.763
O 0.916 0.096 0.878
O 0.904 0.592 0.562
O 0.919 0.072 0.631
O 0.422 0.097 0.301
O 0.184 0.817 0.431
O 0.174 0.301 0.129
O 0.463 0.589 0.251
O 0.419 0.101 0.946
O 0.169 0.850 0.070
O 0.672 0.824 0.745
O 0.426 0.551 0.879
O 0.443 0.064 0.561
O 0.428 0.581 0.630
Ba has 8 O at 2.75–3.05 Å; Mg has 5 O at 1.99–2.18 Å; Zn has 4 or 5 O at 1.96–2.24 Å; Cd has 5 O at 2.15–2.39 Å.
By those neighbours, the Ba polyhedra share corners, edges and faces with one another and form sheets; the Mg polyhedra share corners and edges with one another and form chains; the Zn polyhedra share corners and edges with one another and form isolated groups and chains; the Cd polyhedra share corners and edges with one another and form sheets. All the bonds between cations and anions together form a three-dimensional network.
Volume 13.93 Å³/atom. Energy +21.1 meV/atom above DFT's lowest, where the learned potential had +20.3 above its own lowest of these.
On the final k-mesh, 4×4×2, the largest force is 0.039 eV/Å.
The gap is 1.00 eV, and direct.
The valence top lies at k = (0.000, 0.000, 0.000) in the calculated cell's axes, and is, by the weights at the k-mesh's own edge, 74% O p, 16% Cd d and 8% Zn d. Its inverse masses along x, y and z are 1.50, 0.92 and 0.00 per electron mass.
The conduction bottom lies at k = (0.000, 0.000, 0.000) in the calculated cell's axes, and is, by the weights at the k-mesh's own edge, 36% Cd s, 25% O s, 17% O p, 11% Zn s and 4% Mg s. Its inverse masses along x, y and z are 3.41, 3.53 and 3.81 per electron mass.
The relaxation and the bands in r²SCAN+rVV10 took 10013 s on 16 CPU cores (AMD EPYC).
In our DFT code, on that code's own k-mesh, r²SCAN without rVV10 gives a gap of 1.06 eV and the hybrid with 22.2% exact exchange 2.79 eV. That share is 1/ε∞, with ε∞ = 4.50 from r²SCAN's linear response for F1-1, since this one's own ε∞ wasn't calculated. Adding the shift gives 2.73 eV.

F3-1, one ordering of polymorph F3, has 60 atoms in the cell that was calculated.
Its relaxation, from the learned potential's structure, with the volume in Å³/atom, the pressure in GPa, the largest force in eV/Å and the energy in meV/atom above the last step's:
13.866 +0.68 0.221 +0.68
13.927 +0.03 0.026 0.00
Relaxed:
P1; a 5.744, b 5.749, c 26.275, α 86.1, β 86.1, γ 75.2
Ba 0.770 0.574 0.271
Ba 0.217 0.523 0.493
Ba 0.661 0.467 0.717
Ba 0.267 0.078 0.271
Ba 0.717 0.023 0.493
Ba 0.162 0.968 0.716
Mg 0.075 0.368 0.043
Mg 0.294 0.599 0.192
Mg 0.862 0.662 0.933
Mg 0.349 0.653 0.971
Mg 0.570 0.374 0.081
Mg 0.566 0.882 0.045
Zn 0.054 0.856 0.080
Zn 0.801 0.592 0.151
Zn 0.282 0.107 0.150
Zn 0.770 0.080 0.193
Zn 0.332 0.155 0.934
Zn 0.822 0.141 0.970
Cd 0.738 0.544 0.410
Cd 0.252 0.559 0.351
Cd 0.696 0.502 0.577
Cd 0.182 0.488 0.634
Cd 0.140 0.446 0.802
Cd 0.627 0.430 0.856
Cd 0.237 0.044 0.410
Cd 0.751 0.058 0.352
Cd 0.196 0.002 0.576
Cd 0.682 0.988 0.634
Cd 0.641 0.945 0.802
Cd 0.127 0.933 0.853
O 0.054 0.873 0.156
O 0.280 0.588 0.268
O 0.340 0.653 0.047
O 0.069 0.373 0.188
O 0.823 0.623 0.076
O 0.719 0.521 0.493
O 0.933 0.238 0.632
O 0.999 0.307 0.354
O 0.945 0.752 0.578
O 0.989 0.793 0.408
O 0.879 0.684 0.856
O 0.128 0.426 0.969
O 0.161 0.467 0.718
O 0.635 0.436 0.939
O 0.888 0.198 0.800
O 0.571 0.367 0.157
O 0.776 0.079 0.267
O 0.843 0.140 0.045
O 0.538 0.849 0.187
O 0.345 0.154 0.077
O 0.219 0.021 0.493
O 0.432 0.739 0.632
O 0.503 0.810 0.355
O 0.446 0.252 0.578
O 0.486 0.296 0.408
O 0.376 0.182 0.858
O 0.590 0.909 0.969
O 0.659 0.968 0.718
O 0.097 0.914 0.938
O 0.393 0.694 0.800
Ba has 8 O at 2.78–2.95 Å; Mg has 4 or 5 O at 1.95–2.28 Å; Zn has 4 O at 1.93–2.17 Å; Cd has 5 O at 2.18–2.30 Å.
By those neighbours, the Ba polyhedra share corners, edges and faces with one another and form sheets; the Mg polyhedra share corners and edges with one another and form sheets; the Zn polyhedra share corners with one another and form sheets; the Cd polyhedra share corners and edges with one another and form sheets. All the bonds between cations and anions together form a three-dimensional network.

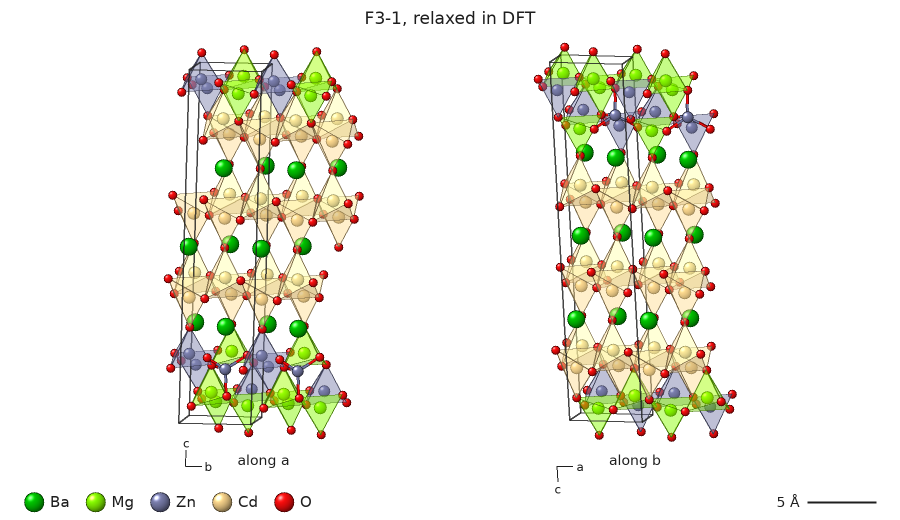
F3-1, relaxed in DFT, seen along a (left) and along b (right), with its conventional cell outlined. Polyhedra are drawn round Mg, Zn and Cd where four to nine neighbours enclose it, and the bonds of Ba are left out.

Volume 13.93 Å³/atom. Energy +2.7 meV/atom above DFT's lowest, where the learned potential had 0.0 above its own lowest of these.
On the final k-mesh, 4×4×1, the largest force is 0.027 eV/Å.
The gap is 0.83 eV, and direct.
The valence top lies at k = (0.000, 0.000, 0.000) in the calculated cell's axes, and is, by the weights at the k-mesh's own edge, 75% O p and 23% Cd d. Its inverse masses along x, y and z are 1.50, 0.98 and 0.00 per electron mass.
The conduction bottom lies at k = (0.000, 0.000, 0.000) in the calculated cell's axes, and is, by the weights at the k-mesh's own edge, 44% Cd s, 24% O p and 20% O s. Its inverse masses along x, y and z are 3.19, 3.25 and 1.81 per electron mass.
The relaxation and the bands in r²SCAN+rVV10 took 5353 s on 16 CPU cores (Intel(R) Xeon(R) Processor).
In our DFT code, on that code's own k-mesh, r²SCAN without rVV10 gives a gap of 0.89 eV and the hybrid with 22.2% exact exchange 2.50 eV. That share is 1/ε∞, with ε∞ = 4.50 from r²SCAN's linear response for F1-1, since this one's own ε∞ wasn't calculated. Adding the shift gives 2.44 eV.
The density of states per eV and atom, smeared by 0.1 eV, against the energy in eV from the valence top. An orbital's share counts only what lies in the atoms' spheres. Energies with no states are left out. Columns: total, O p, Zn d, Cd s, Cd d, Ba d.
-8.0: 0.23 0.02 0.00 0.00 0.18 0.00
-7.8: 0.94 0.07 0.00 0.01 0.77 0.00
-7.6: 1.86 0.10 0.00 0.01 1.59 0.00
-7.4: 1.80 0.08 0.00 0.01 1.58 0.00
-7.2: 1.57 0.06 0.00 0.00 1.39 0.00
-7.0: 1.61 0.04 0.01 0.00 1.47 0.00
-6.8: 1.55 0.02 0.00 0.00 1.46 0.00
-6.6: 0.37 0.01 0.00 0.00 0.34 0.00
-6.4: 0.06 0.00 0.00 0.00 0.06 0.00
-6.2: 0.07 0.02 0.03 0.00 0.01 0.00
-6.0: 0.50 0.11 0.29 0.00 0.00 0.00
-5.8: 0.88 0.16 0.56 0.00 0.01 0.00
-5.6: 0.87 0.13 0.61 0.00 0.01 0.00
-5.4: 0.95 0.12 0.71 0.00 0.01 0.00
-5.2: 0.84 0.09 0.65 0.00 0.01 0.00
-5.0: 0.60 0.05 0.49 0.00 0.01 0.00
-4.8: 0.37 0.04 0.26 0.01 0.01 0.00
-4.6: 0.31 0.10 0.09 0.02 0.02 0.00
-4.4: 0.49 0.16 0.13 0.03 0.02 0.00
-4.2: 0.58 0.20 0.12 0.04 0.04 0.00
-4.0: 0.59 0.22 0.10 0.04 0.04 0.00
-3.8: 0.69 0.29 0.08 0.05 0.05 0.00
-3.6: 0.56 0.24 0.06 0.04 0.04 0.00
-3.4: 0.50 0.22 0.04 0.03 0.03 0.00
-3.2: 0.44 0.21 0.04 0.01 0.02 0.00
-3.0: 0.53 0.26 0.06 0.01 0.02 0.00
-2.8: 0.61 0.31 0.05 0.01 0.03 0.00
-2.6: 0.64 0.34 0.05 0.01 0.03 0.00
-2.4: 0.69 0.38 0.04 0.00 0.03 0.00
-2.2: 0.87 0.50 0.05 0.00 0.04 0.00
-2.0: 1.00 0.58 0.06 0.00 0.05 0.00
-1.8: 0.99 0.59 0.06 0.00 0.05 0.00
-1.6: 1.01 0.61 0.06 0.00 0.05 0.00
-1.4: 1.17 0.73 0.06 0.00 0.06 0.01
-1.2: 1.01 0.64 0.06 0.00 0.05 0.00
-1.0: 0.88 0.56 0.04 0.00 0.05 0.00
-0.8: 0.72 0.47 0.03 0.00 0.05 0.00
-0.6: 0.35 0.23 0.02 0.00 0.03 0.00
-0.4: 0.16 0.10 0.01 0.00 0.02 0.00
-0.2: 0.09 0.06 0.00 0.00 0.02 0.00
0.0: 0.03 0.02 0.00 0.00 0.01 0.00
0.8: 0.01 0.00 0.00 0.00 0.00 0.00
1.4: 0.01 0.00 0.00 0.00 0.00 0.00
1.6: 0.04 0.01 0.00 0.01 0.00 0.00
1.8: 0.01 0.00 0.00 0.00 0.00 0.00
2.0: 0.06 0.01 0.00 0.01 0.00 0.00
2.2: 0.02 0.01 0.00 0.01 0.00 0.00
2.4: 0.04 0.01 0.00 0.01 0.00 0.00
2.6: 0.05 0.01 0.00 0.01 0.00 0.00
2.8: 0.03 0.01 0.00 0.01 0.00 0.00
3.0: 0.10 0.02 0.00 0.02 0.00 0.00
3.2: 0.14 0.03 0.00 0.02 0.00 0.01
3.4: 0.15 0.03 0.00 0.01 0.00 0.01
3.6: 0.17 0.03 0.00 0.02 0.00 0.01
3.8: 0.21 0.04 0.00 0.02 0.01 0.02
4.0: 0.18 0.03 0.00 0.02 0.00 0.02
4.2: 0.19 0.03 0.00 0.02 0.00 0.02
4.4: 0.27 0.06 0.00 0.03 0.01 0.02
4.6: 0.25 0.05 0.00 0.03 0.01 0.02
4.8: 0.32 0.05 0.00 0.04 0.01 0.03
5.0: 0.30 0.05 0.00 0.03 0.01 0.03
5.2: 0.16 0.03 0.00 0.01 0.00 0.01
5.4: 0.22 0.03 0.00 0.01 0.00 0.03
5.6: 0.39 0.05 0.00 0.02 0.01 0.05
5.8: 0.42 0.05 0.00 0.02 0.01 0.06
6.0: 0.40 0.04 0.00 0.03 0.01 0.06
6.2: 0.32 0.04 0.00 0.03 0.00 0.03
6.4: 0.30 0.04 0.00 0.02 0.00 0.03
6.6: 0.27 0.04 0.00 0.02 0.00 0.02
6.8: 0.35 0.05 0.00 0.02 0.00 0.03
7.0: 0.37 0.05 0.00 0.02 0.01 0.04
7.2: 0.33 0.05 0.00 0.02 0.01 0.03
7.4: 0.40 0.06 0.00 0.03 0.01 0.05
7.6: 0.46 0.07 0.00 0.05 0.01 0.06
7.8: 0.50 0.08 0.00 0.06 0.01 0.07
8.0: 0.52 0.08 0.00 0.04 0.01 0.08
8.2: 0.66 0.09 0.00 0.03 0.01 0.13
8.4: 0.70 0.09 0.00 0.03 0.01 0.14
8.6: 0.46 0.06 0.00 0.02 0.01 0.08
8.8: 0.44 0.05 0.00 0.01 0.01 0.05

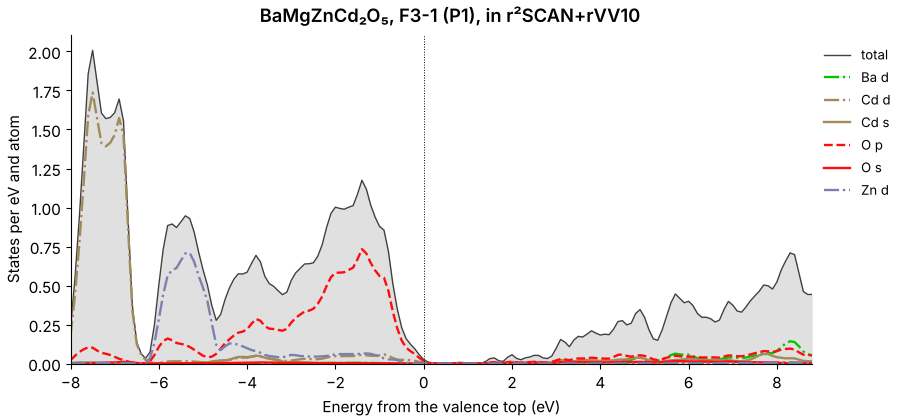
Density of states of F3-1, smeared by 0.1 eV. The gap on the k-mesh is 0.83 eV. The valence top has most weight on O p, and the conduction bottom on Cd s. No bands along a path were calculated for this cell of 60 atoms.

F3-229, an ordering of polymorph F3, has 60 atoms in the cell that was calculated.
Its relaxation, from the learned potential's structure, with the volume in Å³/atom, the pressure in GPa, the largest force in eV/Å and the energy in meV/atom above the last step's:
13.870 +3.06 2.773 +89.63
13.812 +2.58 2.173 +55.03
13.772 +2.22 1.475 +25.40
13.821 +1.12 0.689 +7.29
13.863 +0.60 0.364 +3.20
13.905 +0.13 0.201 +0.95
13.923 -0.04 0.271 +1.08
13.928 +0.05 0.171 +0.46
13.944 -0.09 0.220 +0.62
13.937 -0.04 0.246 +0.44
13.939 +0.04 0.274 +0.64
13.936 -0.06 0.152 +0.44
13.936 +0.02 0.124 +0.34
13.936 -0.01 0.122 +0.11
13.932 -0.02 0.133 +0.16
13.930 +0.02 0.073 +0.02
13.934 +0.09 0.095 +0.03
13.939 -0.05 0.027 0.00
Relaxed:
P1; a 5.722, b 5.737, c 26.342, α 86.1, β 86.1, γ 76.1
Ba 0.772 0.579 0.280
Ba 0.215 0.521 0.504
Ba 0.660 0.467 0.718
Ba 0.272 0.079 0.278
Ba 0.715 0.022 0.503
Ba 0.159 0.967 0.719
Mg 0.081 0.388 0.032
Mg 0.864 0.679 0.922
Mg 0.348 0.658 0.960
Mg 0.567 0.378 0.068
Mg 0.638 0.946 0.803
Mg 0.365 0.163 0.922
Zn 0.104 0.888 0.068
Zn 0.180 0.487 0.640
Zn 0.312 0.112 0.146
Zn 0.604 0.900 0.031
Zn 0.128 0.937 0.846
Zn 0.870 0.168 0.958
Cd 0.808 0.615 0.143
Cd 0.295 0.598 0.195
Cd 0.736 0.543 0.419
Cd 0.251 0.558 0.363
Cd 0.693 0.501 0.586
Cd 0.139 0.448 0.799
Cd 0.628 0.435 0.848
Cd 0.795 0.101 0.195
Cd 0.236 0.043 0.419
Cd 0.751 0.058 0.362
Cd 0.193 0.001 0.586
Cd 0.679 0.986 0.643
O 0.069 0.873 0.143
O 0.269 0.581 0.279
O 0.302 0.616 0.034
O 0.059 0.336 0.192
O 0.794 0.608 0.062
O 0.717 0.520 0.503
O 0.933 0.243 0.638
O 0.000 0.309 0.364
O 0.958 0.734 0.592
O 0.985 0.795 0.419
O 0.867 0.705 0.846
O 0.101 0.409 0.956
O 0.161 0.468 0.715
O 0.598 0.398 0.930
O 0.894 0.171 0.802
O 0.545 0.349 0.144
O 0.771 0.081 0.279
O 0.846 0.133 0.034
O 0.532 0.863 0.193
O 0.337 0.129 0.068
O 0.217 0.020 0.503
O 0.427 0.732 0.639
O 0.502 0.805 0.364
O 0.425 0.265 0.592
O 0.487 0.292 0.419
O 0.384 0.164 0.846
O 0.580 0.886 0.958
O 0.658 0.964 0.727
O 0.102 0.911 0.923
O 0.381 0.720 0.803
Ba has 8 O at 2.74–3.01 Å; Mg has 4 or 5 O at 1.96–2.32 Å; Zn has 4 or 5 O at 1.92–2.23 Å; Cd has 5 O at 2.14–2.39 Å.
By those neighbours, the Ba polyhedra share corners, edges and faces with one another and form sheets; the Mg polyhedra share corners and edges with one another and form sheets; the Zn polyhedra share corners and edges with one another and form isolated groups and chains; the Cd polyhedra share corners and edges with one another and form chains and sheets. All the bonds between cations and anions together form a three-dimensional network.

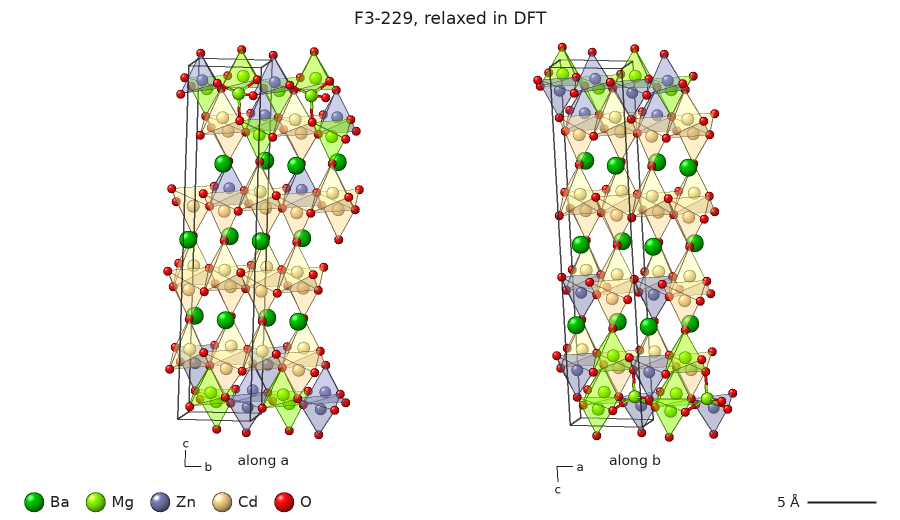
F3-229, relaxed in DFT, seen along a (left) and along b (right), with its conventional cell outlined. Polyhedra are drawn round Mg, Zn and Cd where four to nine neighbours enclose it, and the bonds of Ba are left out.

Volume 13.94 Å³/atom. Energy +8.0 meV/atom above DFT's lowest, where the learned potential had +5.7 above its own lowest of these.
On the final k-mesh, 4×4×1, the largest force is 0.027 eV/Å.
The gap is 0.89 eV, and direct.
The valence top lies at k = (0.000, 0.000, 0.000) in the calculated cell's axes, and is, by the weights at the k-mesh's own edge, 75% O p and 24% Cd d, 2-fold degenerate or nearly so. Its inverse masses along x, y and z, as a mean over those bands, are 1.45, 1.02 and 0.01 per electron mass.
The conduction bottom lies at k = (0.000, 0.000, 0.000) in the calculated cell's axes, and is, by the weights at the k-mesh's own edge, 42% Cd s, 23% O p, 21% O s and 4% Zn s. Its inverse masses along x, y and z are 3.14, 3.20 and 1.95 per electron mass.
The relaxation and the bands in r²SCAN+rVV10 took 17081 s on 16 CPU cores (AMD EPYC).
In our DFT code, on that code's own k-mesh, r²SCAN without rVV10 gives a gap of 0.95 eV and the hybrid with 22.2% exact exchange 2.56 eV. That share is 1/ε∞, with ε∞ = 4.50 from r²SCAN's linear response for F1-1, since this one's own ε∞ wasn't calculated. Adding the shift gives 2.50 eV.
The density of states per eV and atom, smeared by 0.1 eV, against the energy in eV from the valence top. An orbital's share counts only what lies in the atoms' spheres. Energies with no states are left out. Columns: total, Zn d, O p, Cd d, Ba d.
-8.0: 0.19 0.00 0.02 0.15 0.00
-7.8: 0.78 0.00 0.06 0.64 0.00
-7.6: 1.78 0.01 0.11 1.50 0.00
-7.4: 2.02 0.01 0.11 1.74 0.00
-7.2: 1.94 0.02 0.09 1.70 0.00
-7.0: 1.77 0.01 0.05 1.59 0.00
-6.8: 1.20 0.01 0.02 1.11 0.00
-6.6: 0.27 0.00 0.01 0.25 0.00
-6.4: 0.04 0.00 0.00 0.04 0.00
-6.2: 0.03 0.01 0.01 0.00 0.00
-6.0: 0.36 0.20 0.08 0.01 0.00
-5.8: 0.59 0.36 0.11 0.02 0.00
-5.6: 0.66 0.43 0.10 0.02 0.00
-5.4: 1.13 0.82 0.14 0.04 0.00
-5.2: 1.50 1.16 0.14 0.05 0.00
-5.0: 0.69 0.56 0.05 0.02 0.00
-4.8: 0.13 0.06 0.03 0.01 0.00
-4.6: 0.36 0.09 0.11 0.02 0.00
-4.4: 0.52 0.11 0.18 0.04 0.00
-4.2: 0.55 0.09 0.20 0.04 0.00
-4.0: 0.49 0.07 0.19 0.03 0.00
-3.8: 0.60 0.09 0.24 0.04 0.00
-3.6: 0.60 0.08 0.25 0.04 0.00
-3.4: 0.55 0.06 0.24 0.03 0.00
-3.2: 0.50 0.05 0.24 0.02 0.00
-3.0: 0.50 0.04 0.25 0.02 0.00
-2.8: 0.62 0.05 0.31 0.03 0.00
-2.6: 0.63 0.05 0.34 0.03 0.00
-2.4: 0.76 0.05 0.43 0.03 0.00
-2.2: 0.89 0.04 0.51 0.04 0.00
-2.0: 0.98 0.05 0.58 0.05 0.00
-1.8: 0.99 0.06 0.59 0.05 0.00
-1.6: 1.03 0.05 0.63 0.05 0.00
-1.4: 1.07 0.06 0.67 0.05 0.00
-1.2: 1.00 0.06 0.63 0.05 0.00
-1.0: 0.97 0.05 0.62 0.06 0.00
-0.8: 0.65 0.03 0.42 0.05 0.00
-0.6: 0.32 0.02 0.20 0.02 0.00
-0.4: 0.18 0.01 0.12 0.02 0.00
-0.2: 0.11 0.00 0.07 0.02 0.00
0.0: 0.03 0.00 0.02 0.01 0.00
0.8: 0.01 0.00 0.00 0.00 0.00
1.6: 0.04 0.00 0.01 0.00 0.00
1.8: 0.02 0.00 0.00 0.00 0.00
2.0: 0.03 0.00 0.01 0.00 0.00
2.2: 0.04 0.00 0.01 0.00 0.00
2.4: 0.06 0.00 0.01 0.00 0.00
2.6: 0.03 0.00 0.01 0.00 0.00
2.8: 0.04 0.00 0.01 0.00 0.00
3.0: 0.09 0.00 0.02 0.00 0.00
3.2: 0.14 0.00 0.03 0.00 0.01
3.4: 0.17 0.00 0.03 0.00 0.01
3.6: 0.18 0.00 0.04 0.00 0.01
3.8: 0.20 0.00 0.04 0.00 0.02
4.0: 0.19 0.00 0.03 0.00 0.02
4.2: 0.25 0.00 0.05 0.01 0.02
4.4: 0.22 0.00 0.04 0.01 0.02
4.6: 0.31 0.00 0.06 0.01 0.03
4.8: 0.30 0.00 0.05 0.00 0.03
5.0: 0.25 0.00 0.04 0.00 0.03
5.2: 0.28 0.00 0.04 0.01 0.03
5.4: 0.27 0.00 0.03 0.01 0.03
5.6: 0.35 0.00 0.04 0.01 0.05
5.8: 0.37 0.00 0.04 0.01 0.05
6.0: 0.36 0.00 0.05 0.01 0.04
6.2: 0.29 0.00 0.04 0.00 0.03
6.4: 0.31 0.00 0.04 0.00 0.03
6.6: 0.28 0.00 0.04 0.00 0.03
6.8: 0.38 0.00 0.05 0.01 0.04
7.0: 0.38 0.00 0.05 0.01 0.04
7.2: 0.39 0.00 0.05 0.01 0.04
7.4: 0.42 0.00 0.06 0.01 0.05
7.6: 0.43 0.00 0.07 0.01 0.06
7.8: 0.52 0.00 0.08 0.01 0.08
8.0: 0.63 0.00 0.09 0.01 0.11
8.2: 0.61 0.00 0.08 0.01 0.12
8.4: 0.53 0.00 0.07 0.01 0.08
8.6: 0.51 0.00 0.06 0.01 0.07

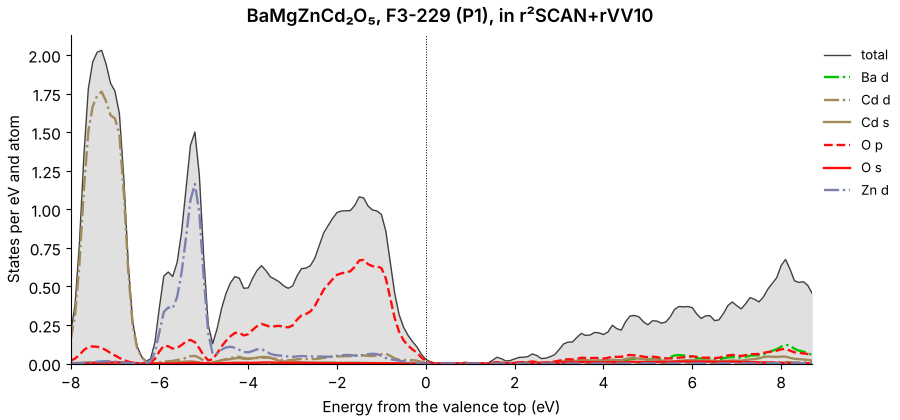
Density of states of F3-229, smeared by 0.1 eV. The gap on the k-mesh is 0.89 eV. The valence top has most weight on O p, and the conduction bottom on Cd s. No bands along a path were calculated for this cell of 60 atoms.

F3-438, an ordering of polymorph F3, has 60 atoms in the cell that was calculated.
Relaxed:
P1; a 5.731, b 5.734, c 26.318, α 86.2, β 86.0, γ 76.0
Ba 0.771 0.574 0.283
Ba 0.217 0.523 0.492
Ba 0.660 0.467 0.715
Ba 0.270 0.074 0.283
Ba 0.716 0.023 0.493
Ba 0.160 0.967 0.717
Mg 0.080 0.379 0.037
Mg 0.737 0.543 0.412
Mg 0.859 0.672 0.927
Mg 0.577 0.377 0.074
Mg 0.567 0.886 0.036
Mg 0.850 0.157 0.963
Zn 0.053 0.871 0.074
Zn 0.250 0.555 0.363
Zn 0.335 0.640 0.963
Zn 0.789 0.097 0.200
Zn 0.126 0.930 0.850
Zn 0.349 0.142 0.928
Cd 0.804 0.606 0.152
Cd 0.291 0.593 0.203
Cd 0.697 0.502 0.573
Cd 0.181 0.488 0.633
Cd 0.138 0.445 0.801
Cd 0.622 0.433 0.852
Cd 0.304 0.106 0.150
Cd 0.236 0.043 0.413
Cd 0.750 0.056 0.359
Cd 0.195 0.001 0.578
Cd 0.681 0.987 0.633
Cd 0.640 0.945 0.801
O 0.035 0.874 0.152
O 0.271 0.572 0.288
O 0.330 0.652 0.040
O 0.042 0.340 0.203
O 0.814 0.627 0.068
O 0.717 0.524 0.488
O 0.929 0.242 0.631
O 0.985 0.319 0.367
O 0.942 0.751 0.577
O 0.992 0.767 0.408
O 0.887 0.694 0.852
O 0.104 0.400 0.961
O 0.161 0.465 0.716
O 0.628 0.444 0.934
O 0.903 0.180 0.803
O 0.573 0.341 0.153
O 0.776 0.073 0.275
O 0.849 0.145 0.039
O 0.540 0.849 0.203
O 0.348 0.154 0.068
O 0.217 0.022 0.495
O 0.435 0.734 0.631
O 0.511 0.789 0.368
O 0.449 0.251 0.577
O 0.484 0.321 0.408
O 0.367 0.173 0.853
O 0.619 0.934 0.962
O 0.661 0.967 0.716
O 0.108 0.906 0.927
O 0.374 0.710 0.803
Ba has 8 O at 2.73–2.99 Å; Mg has 4 or 5 O at 1.94–2.24 Å; Zn has 4 or 5 O at 1.93–2.26 Å; Cd has 5 O at 2.14–2.37 Å.
By those neighbours, the Ba polyhedra share corners, edges and faces with one another and form sheets; the Mg polyhedra share corners and edges with one another and form isolated groups and sheets; the Zn polyhedra share corners and edges with one another and form isolated groups and chains; the Cd polyhedra share corners and edges with one another and form sheets. All the bonds between cations and anions together form a three-dimensional network.
Volume 13.93 Å³/atom. Energy +11.5 meV/atom above DFT's lowest, where the learned potential had +9.4 above its own lowest of these.
On the final k-mesh, 4×4×1, the largest force is 0.035 eV/Å.
The gap is 0.93 eV, and direct.
The valence top lies at k = (0.000, 0.000, 0.000) in the calculated cell's axes, and is, by the weights at the k-mesh's own edge, 75% O p and 23% Cd d. Its inverse masses along x, y and z are 1.46, 1.01 and 0.00 per electron mass.
The conduction bottom lies at k = (0.000, 0.000, 0.000) in the calculated cell's axes, and is, by the weights at the k-mesh's own edge, 40% Cd s, 22% O s, 21% O p and 7% Zn s. Its inverse masses along x, y and z are 3.24, 3.28 and 2.74 per electron mass.
The relaxation and the bands in r²SCAN+rVV10 took 16163 s on 16 CPU cores (Intel(R) Xeon(R) Processor).
In our DFT code, on that code's own k-mesh, r²SCAN without rVV10 gives a gap of 0.99 eV and the hybrid with 22.2% exact exchange 2.64 eV. That share is 1/ε∞, with ε∞ = 4.50 from r²SCAN's linear response for F1-1, since this one's own ε∞ wasn't calculated. Adding the shift gives 2.57 eV.

F3-600, an ordering of polymorph F3, has 60 atoms in the cell that was calculated.
Relaxed:
P1; a 5.713, b 5.715, c 26.427, α 86.3, β 86.4, γ 76.4
Ba 0.763 0.570 0.285
Ba 0.214 0.519 0.507
Ba 0.665 0.469 0.716
Ba 0.269 0.076 0.284
Ba 0.713 0.019 0.508
Ba 0.165 0.969 0.717
Mg 0.076 0.880 0.070
Mg 0.087 0.391 0.031
Mg 0.352 0.659 0.956
Mg 0.299 0.105 0.149
Mg 0.582 0.890 0.030
Mg 0.366 0.160 0.919
Zn 0.695 0.501 0.583
Zn 0.869 0.691 0.921
Zn 0.196 0.001 0.583
Zn 0.644 0.951 0.799
Zn 0.135 0.941 0.843
Zn 0.867 0.172 0.955
Cd 0.801 0.608 0.148
Cd 0.280 0.600 0.200
Cd 0.733 0.539 0.425
Cd 0.245 0.554 0.367
Cd 0.183 0.489 0.635
Cd 0.145 0.450 0.799
Cd 0.637 0.439 0.846
Cd 0.573 0.377 0.070
Cd 0.793 0.087 0.200
Cd 0.233 0.039 0.425
Cd 0.748 0.052 0.367
Cd 0.683 0.988 0.638
O 0.064 0.872 0.145
O 0.264 0.574 0.284
O 0.315 0.650 0.030
O 0.053 0.329 0.196
O 0.835 0.643 0.065
O 0.713 0.519 0.509
O 0.930 0.244 0.625
O 0.995 0.304 0.369
O 0.948 0.757 0.586
O 0.983 0.789 0.422
O 0.875 0.714 0.845
O 0.103 0.418 0.954
O 0.165 0.469 0.717
O 0.591 0.390 0.926
O 0.901 0.178 0.798
O 0.534 0.340 0.152
O 0.765 0.074 0.284
O 0.851 0.125 0.029
O 0.522 0.859 0.196
O 0.313 0.117 0.070
O 0.213 0.019 0.508
O 0.442 0.738 0.625
O 0.497 0.802 0.369
O 0.442 0.244 0.586
O 0.484 0.290 0.422
O 0.392 0.163 0.843
O 0.587 0.887 0.956
O 0.664 0.965 0.722
O 0.117 0.927 0.919
O 0.388 0.720 0.799
Ba has 8 O at 2.71–3.01 Å; Mg has 5 O at 1.95–2.29 Å; Zn has 4 or 5 O at 1.93–2.29 Å; Cd has 5 O at 2.14–2.39 Å.
By those neighbours, the Ba polyhedra share corners, edges and faces with one another and form sheets; the Mg polyhedra share corners and edges with one another and form sheets; the Zn polyhedra share corners and edges with one another and form sheets; the Cd polyhedra share corners and edges with one another and form sheets. All the bonds between cations and anions together form a three-dimensional network.
Volume 13.93 Å³/atom. Energy +14.6 meV/atom above DFT's lowest, where the learned potential had +12.7 above its own lowest of these.
On the final k-mesh, 4×4×1, the largest force is 0.018 eV/Å.
The gap is 0.85 eV, and direct.
The valence top lies at k = (0.000, 0.000, 0.000) in the calculated cell's axes, and is, by the weights at the k-mesh's own edge, 75% O p and 24% Cd d. Its inverse masses along x, y and z are 1.46, 1.01 and 0.00 per electron mass.
The conduction bottom lies at k = (0.000, 0.000, 0.000) in the calculated cell's axes, and is, by the weights at the k-mesh's own edge, 41% Cd s, 23% O s, 18% O p and 7% Zn s. Its inverse masses along x, y and z are 3.36, 3.37 and 3.19 per electron mass.
The relaxation and the bands in r²SCAN+rVV10 took 17448 s on 16 CPU cores (AMD EPYC).
In our DFT code, on that code's own k-mesh, r²SCAN without rVV10 gives a gap of 0.91 eV and the hybrid with 22.2% exact exchange 2.56 eV. That share is 1/ε∞, with ε∞ = 4.50 from r²SCAN's linear response for F1-1, since this one's own ε∞ wasn't calculated. Adding the shift gives 2.49 eV.

S1, an ordered state of polymorph F3, has 60 atoms in the cell that was calculated.
Its relaxation, from the learned potential's structure, with the volume in Å³/atom, the pressure in GPa, the largest force in eV/Å and the energy in meV/atom above the last step's:
13.866 +0.68 0.220 +0.68
13.927 +0.04 0.027 0.00
Relaxed:
P1; a 5.744, b 5.749, c 26.275, α 86.1, β 86.1, γ 75.2
Ba 0.770 0.574 0.271
Ba 0.217 0.523 0.493
Ba 0.661 0.467 0.717
Ba 0.267 0.078 0.271
Ba 0.717 0.023 0.493
Ba 0.161 0.968 0.716
Mg 0.075 0.368 0.043
Mg 0.294 0.599 0.192
Mg 0.862 0.662 0.933
Mg 0.349 0.653 0.971
Mg 0.570 0.374 0.081
Mg 0.566 0.882 0.045
Zn 0.054 0.856 0.080
Zn 0.801 0.592 0.152
Zn 0.282 0.107 0.150
Zn 0.770 0.080 0.193
Zn 0.332 0.155 0.934
Zn 0.822 0.141 0.970
Cd 0.738 0.544 0.410
Cd 0.252 0.559 0.351
Cd 0.696 0.502 0.577
Cd 0.182 0.488 0.634
Cd 0.140 0.446 0.802
Cd 0.627 0.430 0.856
Cd 0.237 0.044 0.410
Cd 0.751 0.058 0.352
Cd 0.196 0.002 0.576
Cd 0.682 0.988 0.634
Cd 0.641 0.945 0.802
Cd 0.127 0.933 0.853
O 0.054 0.873 0.156
O 0.280 0.588 0.268
O 0.340 0.653 0.047
O 0.069 0.373 0.188
O 0.823 0.623 0.076
O 0.719 0.521 0.493
O 0.933 0.238 0.632
O 0.999 0.307 0.354
O 0.945 0.752 0.578
O 0.989 0.793 0.408
O 0.879 0.684 0.856
O 0.128 0.426 0.969
O 0.161 0.467 0.718
O 0.635 0.436 0.939
O 0.888 0.198 0.800
O 0.571 0.366 0.157
O 0.776 0.079 0.267
O 0.843 0.140 0.045
O 0.538 0.848 0.187
O 0.345 0.154 0.077
O 0.218 0.022 0.493
O 0.432 0.739 0.632
O 0.503 0.810 0.355
O 0.446 0.252 0.578
O 0.486 0.296 0.408
O 0.376 0.182 0.858
O 0.590 0.909 0.969
O 0.659 0.968 0.718
O 0.097 0.914 0.938
O 0.393 0.694 0.800
Ba has 8 O at 2.78–2.95 Å; Mg has 4 or 5 O at 1.95–2.28 Å; Zn has 4 O at 1.93–2.16 Å; Cd has 5 O at 2.18–2.30 Å.
By those neighbours, the Ba polyhedra share corners, edges and faces with one another and form sheets; the Mg polyhedra share corners and edges with one another and form sheets; the Zn polyhedra share corners with one another and form sheets; the Cd polyhedra share corners and edges with one another and form sheets. All the bonds between cations and anions together form a three-dimensional network.

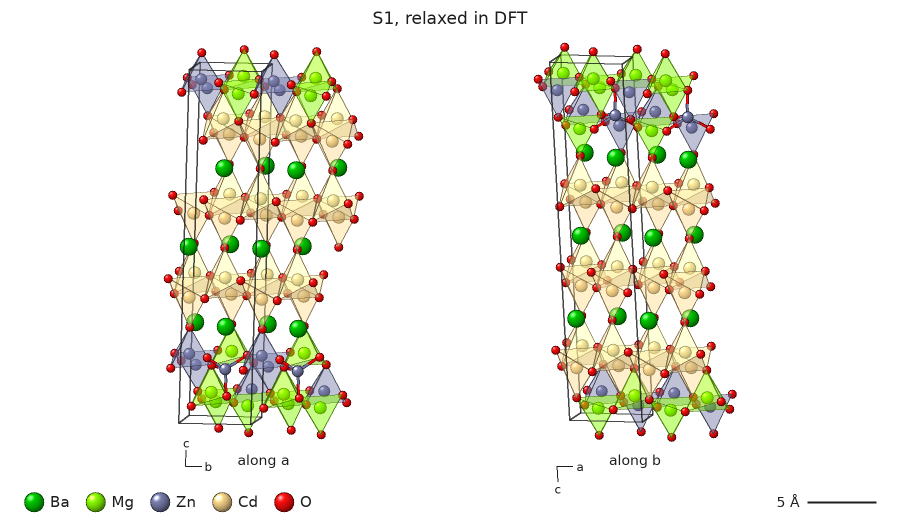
S1, relaxed in DFT, seen along a (left) and along b (right), with its conventional cell outlined. Polyhedra are drawn round Mg, Zn and Cd where four to nine neighbours enclose it, and the bonds of Ba are left out.

Volume 13.93 Å³/atom. Energy +2.7 meV/atom above DFT's lowest, where the learned potential had 0.0 above its own lowest of these.
On the final k-mesh, 4×4×1, the largest force is 0.028 eV/Å.
The gap is 0.83 eV, and direct.
The valence top lies at k = (0.000, 0.000, 0.000) in the calculated cell's axes, and is, by the weights at the k-mesh's own edge, 75% O p and 23% Cd d. Its inverse masses along x, y and z are 1.50, 0.99 and 0.00 per electron mass.
The conduction bottom lies at k = (0.000, 0.000, 0.000) in the calculated cell's axes, and is, by the weights at the k-mesh's own edge, 44% Cd s, 24% O p and 20% O s. Its inverse masses along x, y and z are 3.19, 3.25 and 1.81 per electron mass.
The relaxation and the bands in r²SCAN+rVV10 took 5252 s on 16 CPU cores (AMD EPYC).
In our DFT code, on that code's own k-mesh, r²SCAN without rVV10 gives a gap of 0.89 eV and the hybrid with 22.2% exact exchange 2.50 eV. That share is 1/ε∞, with ε∞ = 4.50 from r²SCAN's linear response for F1-1, since this one's own ε∞ wasn't calculated. Adding the shift gives 2.44 eV.
The density of states per eV and atom, smeared by 0.1 eV, against the energy in eV from the valence top. An orbital's share counts only what lies in the atoms' spheres. Energies with no states are left out. Columns: total, O p, Zn d, Cd s, Cd d, Ba d.
-8.0: 0.23 0.02 0.00 0.00 0.18 0.00
-7.8: 0.94 0.07 0.00 0.01 0.77 0.00
-7.6: 1.86 0.10 0.00 0.01 1.59 0.00
-7.4: 1.80 0.08 0.00 0.01 1.58 0.00
-7.2: 1.57 0.06 0.00 0.00 1.39 0.00
-7.0: 1.61 0.04 0.01 0.00 1.47 0.00
-6.8: 1.55 0.02 0.00 0.00 1.46 0.00
-6.6: 0.37 0.01 0.00 0.00 0.34 0.00
-6.4: 0.06 0.00 0.00 0.00 0.06 0.00
-6.2: 0.07 0.01 0.03 0.00 0.01 0.00
-6.0: 0.50 0.11 0.28 0.00 0.00 0.00
-5.8: 0.88 0.16 0.56 0.00 0.01 0.00
-5.6: 0.87 0.13 0.61 0.00 0.01 0.00
-5.4: 0.95 0.12 0.71 0.00 0.01 0.00
-5.2: 0.84 0.09 0.65 0.00 0.01 0.00
-5.0: 0.60 0.05 0.49 0.00 0.01 0.00
-4.8: 0.37 0.04 0.26 0.01 0.01 0.00
-4.6: 0.31 0.10 0.09 0.02 0.02 0.00
-4.4: 0.49 0.16 0.13 0.03 0.02 0.00
-4.2: 0.58 0.20 0.12 0.04 0.04 0.00
-4.0: 0.59 0.22 0.10 0.04 0.04 0.00
-3.8: 0.69 0.29 0.08 0.05 0.05 0.00
-3.6: 0.56 0.24 0.06 0.04 0.04 0.00
-3.4: 0.50 0.22 0.05 0.03 0.03 0.00
-3.2: 0.44 0.21 0.04 0.01 0.02 0.00
-3.0: 0.53 0.26 0.06 0.01 0.02 0.00
-2.8: 0.61 0.31 0.05 0.01 0.03 0.00
-2.6: 0.64 0.34 0.05 0.01 0.03 0.00
-2.4: 0.69 0.38 0.04 0.00 0.03 0.00
-2.2: 0.87 0.50 0.05 0.00 0.04 0.00
-2.0: 1.00 0.58 0.06 0.00 0.05 0.00
-1.8: 0.99 0.59 0.06 0.00 0.05 0.00
-1.6: 1.01 0.61 0.06 0.00 0.05 0.00
-1.4: 1.17 0.73 0.06 0.00 0.06 0.01
-1.2: 1.02 0.64 0.06 0.00 0.05 0.00
-1.0: 0.88 0.56 0.04 0.00 0.05 0.00
-0.8: 0.72 0.47 0.03 0.00 0.05 0.00
-0.6: 0.35 0.23 0.02 0.00 0.03 0.00
-0.4: 0.16 0.10 0.01 0.00 0.02 0.00
-0.2: 0.09 0.06 0.00 0.00 0.02 0.00
0.0: 0.03 0.02 0.00 0.00 0.01 0.00
0.8: 0.01 0.00 0.00 0.00 0.00 0.00
1.4: 0.01 0.00 0.00 0.00 0.00 0.00
1.6: 0.04 0.01 0.00 0.01 0.00 0.00
1.8: 0.01 0.00 0.00 0.00 0.00 0.00
2.0: 0.06 0.01 0.00 0.01 0.00 0.00
2.2: 0.02 0.01 0.00 0.01 0.00 0.00
2.4: 0.04 0.01 0.00 0.01 0.00 0.00
2.6: 0.05 0.01 0.00 0.01 0.00 0.00
2.8: 0.03 0.01 0.00 0.01 0.00 0.00
3.0: 0.10 0.02 0.00 0.02 0.00 0.00
3.2: 0.14 0.03 0.00 0.02 0.00 0.01
3.4: 0.15 0.03 0.00 0.01 0.00 0.01
3.6: 0.17 0.03 0.00 0.02 0.00 0.01
3.8: 0.21 0.04 0.00 0.02 0.01 0.02
4.0: 0.18 0.03 0.00 0.02 0.00 0.02
4.2: 0.19 0.03 0.00 0.02 0.00 0.02
4.4: 0.27 0.06 0.00 0.03 0.01 0.02
4.6: 0.25 0.05 0.00 0.03 0.01 0.02
4.8: 0.32 0.05 0.00 0.04 0.01 0.03
5.0: 0.30 0.05 0.00 0.03 0.01 0.03
5.2: 0.16 0.03 0.00 0.01 0.00 0.01
5.4: 0.21 0.03 0.00 0.01 0.00 0.03
5.6: 0.39 0.05 0.00 0.02 0.01 0.05
5.8: 0.42 0.05 0.00 0.02 0.01 0.06
6.0: 0.40 0.04 0.00 0.03 0.01 0.06
6.2: 0.32 0.04 0.00 0.03 0.00 0.03
6.4: 0.30 0.04 0.00 0.02 0.00 0.03
6.6: 0.27 0.04 0.00 0.02 0.00 0.02
6.8: 0.35 0.05 0.00 0.02 0.00 0.03
7.0: 0.38 0.05 0.00 0.02 0.01 0.04
7.2: 0.33 0.05 0.00 0.02 0.01 0.03
7.4: 0.40 0.06 0.00 0.03 0.01 0.05
7.6: 0.46 0.07 0.00 0.05 0.01 0.06
7.8: 0.50 0.08 0.00 0.06 0.01 0.07
8.0: 0.52 0.08 0.00 0.04 0.01 0.08
8.2: 0.66 0.09 0.00 0.03 0.01 0.13
8.4: 0.69 0.09 0.00 0.03 0.01 0.14
8.6: 0.48 0.06 0.00 0.02 0.01 0.08
8.8: 0.43 0.05 0.00 0.01 0.01 0.05

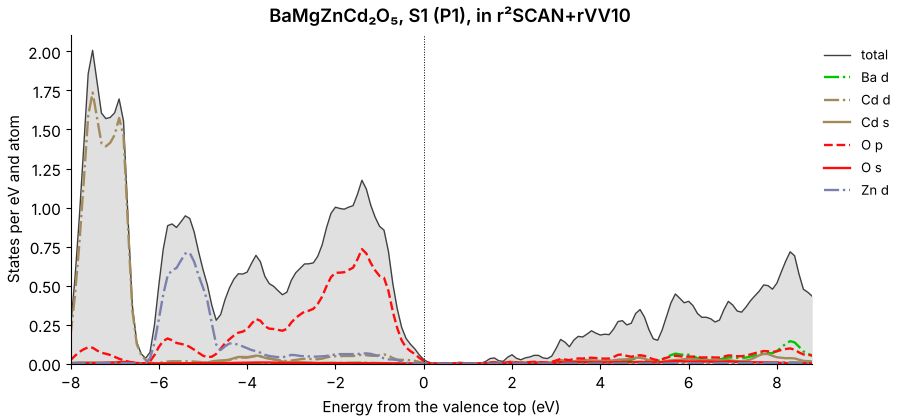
Density of states of S1, smeared by 0.1 eV. The gap on the k-mesh is 0.83 eV. The valence top has most weight on O p, and the conduction bottom on Cd s. No bands along a path were calculated for this cell of 60 atoms.

S1903, an ordered state, has 20 atoms in the cell that was calculated.
Relaxed:
P21; a 6.346, b 5.513, c 9.151, α 90.0, β 109.7, γ 90.0
Ba 2a 0.069 0.250 0.383
Mg 2a 0.540 0.751 0.794
Zn 2a 0.625 0.259 0.596
Cd 2a 0.825 0.252 0.958
Cd 2a 0.734 0.758 0.169
O 2a 0.716 0.158 0.153
O 2a 0.457 0.603 0.235
O 2a 0.050 0.735 0.369
O 2a 0.533 0.597 0.600
O 2a 0.181 0.158 0.041
Ba has 5 O at 2.56–2.84 Å; Mg has 4 O at 1.92–1.97 Å; Zn has 4 O at 1.95–1.99 Å; Cd has 4 O at 2.18–2.24 Å.
By those neighbours, the Ba polyhedra share corners and edges with one another and form chains; no two Mg share an anion; the Zn polyhedra share corners with one another and form chains; the Cd polyhedra share corners with one another and form sheets. All the bonds between cations and anions together form a three-dimensional network.
Volume 15.07 Å³/atom. Energy +31.3 meV/atom above DFT's lowest, where the learned potential had +28.2 above its own lowest of these.
On the final k-mesh, 4×4×3, the largest force is 0.007 eV/Å.
The gap is 1.63 eV, and the smallest direct one 1.65 eV.
The valence top lies at A, and is, by the weights at the k-mesh's own edge, 72% O p, 17% Zn d and 5% Cd d. Its inverse masses along x, y and z are 0.22, 0.18 and 0.65 per electron mass.
The conduction bottom lies at Γ, and is, by the weights at the k-mesh's own edge, 38% Cd s, 23% O s, 22% O p, 7% Zn s and 4% Mg s. Its inverse masses along x, y and z are 3.48, 3.13 and 3.24 per electron mass.
The relaxation and the bands in r²SCAN+rVV10 took 1060 s on 16 CPU cores (Intel(R) Xeon(R) Processor).
In our DFT code, on that code's own k-mesh, r²SCAN without rVV10 gives a gap of 1.70 eV and the hybrid with 22.2% exact exchange 3.49 eV. That share is 1/ε∞, with ε∞ = 4.50 from r²SCAN's linear response for F1-1, since this one's own ε∞ wasn't calculated. Adding the shift gives 3.41 eV.

S2419, an ordered state, has 20 atoms in the cell that was calculated.
Relaxed:
P21/m; a 3.312, b 4.431, c 17.742, α 90.0, β 90.1, γ 90.0
Ba 2e 0.754 0.750 0.923
Mg 2e 0.753 0.750 0.735
Zn 2e 0.254 0.250 0.814
Cd 2e 0.748 0.750 0.356
Cd 2e 0.249 0.250 0.451
O 2e 0.249 0.750 0.452
O 2e 0.748 0.250 0.352
O 2e 0.254 0.750 0.805
O 2e 0.753 0.250 0.742
O 2e 0.745 0.750 0.075
Ba has 7 O at 2.67–2.77 Å; Mg has 6 O at 2.07–2.27 Å; Zn has 5 O at 1.96–2.22 Å; Cd has 6 O at 2.22–2.41 Å.
By those neighbours, the Ba polyhedra share corners, edges and faces with one another and form sheets; the Mg polyhedra share corners and edges with one another and form sheets; the Zn polyhedra share corners with one another and form sheets; the Cd polyhedra share corners and edges with one another and form sheets. All the bonds between cations and anions together form a three-dimensional network.
Volume 13.02 Å³/atom. Energy +29.4 meV/atom above DFT's lowest, where the learned potential had +36.8 above its own lowest of these.
On the final k-mesh, 7×5×2, the largest force is 0.005 eV/Å.
The gap is 0.72 eV, and the smallest direct one 0.96 eV.
The valence top lies at E, and is, by the weights at the k-mesh's own edge, 76% O p and 19% Zn d, 2-fold degenerate or nearly so. Its inverse masses along x, y and z, as a mean over those bands, are 0.19, 1.31 and 0.01 per electron mass.
The conduction bottom lies at Γ, and is, by the weights at the k-mesh's own edge, 41% Cd s, 29% O p, 21% O s and 5% Zn s. Its inverse masses along x, y and z are 3.65, 3.32 and 2.21 per electron mass.
The relaxation and the bands in r²SCAN+rVV10 took 1267 s on 16 CPU cores (AMD EPYC).
In our DFT code, on that code's own k-mesh, r²SCAN without rVV10 gives a gap of 0.79 eV and the hybrid with 22.2% exact exchange 2.44 eV. That share is 1/ε∞, with ε∞ = 4.50 from r²SCAN's linear response for F1-1, since this one's own ε∞ wasn't calculated. Adding the shift gives 2.38 eV.

S27, an ordered state, has 40 atoms in the cell that was calculated.
Its relaxation, from the learned potential's structure, with the volume in Å³/atom, the pressure in GPa, the largest force in eV/Å and the energy in meV/atom above the last step's:
13.624 +0.74 0.214 +0.70
13.691 -0.02 0.029 0.00
Relaxed:
Cm; a 69.801, b 3.489, c 4.497, α 90.0, β 90.0, γ 90.0
Ba 2a 0.238 0.000 0.743
Ba 2a 0.122 0.000 0.245
Ba 2a 0.038 0.500 0.748
Ba 2a 0.369 0.500 0.245
Mg 2a 0.151 0.500 0.739
Mg 2a 0.456 0.000 0.239
Mg 2a 0.441 0.500 0.737
Mg 2a 0.399 0.000 0.740
Zn 2a 0.209 0.500 0.234
Zn 2a 0.193 0.000 0.736
Zn 2a 0.167 0.000 0.236
Zn 2a 0.415 0.500 0.236
Cd 2a 0.091 0.500 0.748
Cd 2a 0.069 0.000 0.248
Cd 2a 0.292 0.000 0.748
Cd 2a 0.269 0.500 0.247
Cd 2a 0.339 0.000 0.747
Cd 2a 0.316 0.500 0.248
Cd 2a 0.006 0.000 0.248
Cd 2a 0.486 0.000 0.747
O 2a 0.070 0.000 0.748
O 2a 0.090 0.500 0.248
O 2a 0.270 0.500 0.748
O 2a 0.291 0.000 0.248
O 2a 0.207 0.500 0.764
O 2a 0.237 0.500 0.254
O 2a 0.164 0.000 0.765
O 2a 0.195 0.000 0.267
O 2a 0.123 0.500 0.752
O 2a 0.153 0.500 0.262
O 2a 0.317 0.500 0.748
O 2a 0.338 0.000 0.247
O 2a 0.006 0.000 0.748
O 2a 0.037 0.000 0.248
O 2a 0.454 0.000 0.758
O 2a 0.485 0.000 0.248
O 2a 0.413 0.500 0.758
O 2a 0.443 0.500 0.259
O 2a 0.370 0.000 0.750
O 2a 0.400 0.000 0.256
Ba has 8 O at 2.78–2.89 Å; Mg has 5 O at 1.97–2.36 Å; Zn has 4 or 5 O at 1.96–2.35 Å (uncounted ones from 2.39); Cd has 5 or 6 O at 2.20–2.46 Å.
By those neighbours, the Ba polyhedra share corners, edges and faces with one another and form sheets; the Mg polyhedra share corners and edges with one another and form sheets; the Zn polyhedra share corners with one another and form sheets; the Cd polyhedra share corners and edges with one another and form sheets. All the bonds between cations and anions together form a three-dimensional network.

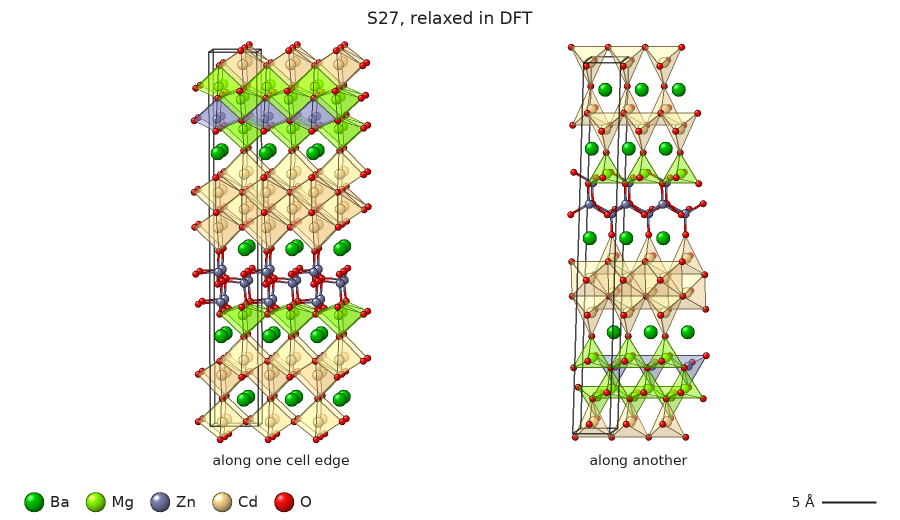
S27, relaxed in DFT, seen along one cell edge (left) and along another (right), with its smallest cell outlined. Polyhedra are drawn round Mg, Zn and Cd where four to nine neighbours enclose it, and the bonds of Ba are left out.

S64, an ordered state, has 60 atoms in the cell that was calculated.
Its relaxation, from the learned potential's structure, with the volume in Å³/atom, the pressure in GPa, the largest force in eV/Å and the energy in meV/atom above the last step's:
13.501 +0.82 0.235 +0.57
13.586 -0.10 0.055 +0.01
13.581 +0.07 0.037 0.00
Relaxed:
Pm; a 3.486, b 4.453, c 52.486, α 90.0, β 90.0, γ 90.0
Ba 1b 0.286 0.500 0.213
Ba 1a 0.785 0.000 0.264
Ba 1b 0.285 0.500 0.069
Ba 1a 0.285 0.000 0.593
Ba 1b 0.785 0.500 0.419
Ba 1b 0.285 0.500 0.749
Mg 1b 0.285 0.500 0.302
Mg 1b 0.785 0.500 0.633
Mg 1a 0.285 0.000 0.379
Mg 1b 0.785 0.500 0.954
Mg 1a 0.285 0.000 0.974
Mg 1a 0.785 0.000 0.710
Zn 1a 0.785 0.000 0.324
Zn 1a 0.785 0.000 0.031
Zn 1b 0.285 0.500 0.009
Zn 1a 0.285 0.000 0.654
Zn 1b 0.785 0.500 0.358
Zn 1b 0.285 0.500 0.688
Cd 1a 0.786 0.000 0.111
Cd 1b 0.286 0.500 0.142
Cd 1a 0.786 0.000 0.173
Cd 1a 0.285 0.000 0.459
Cd 1b 0.785 0.500 0.490
Cd 1a 0.285 0.000 0.522
Cd 1b 0.785 0.500 0.553
Cd 1a 0.786 0.000 0.790
Cd 1b 0.286 0.500 0.821
Cd 1a 0.786 0.000 0.852
Cd 1b 0.286 0.500 0.886
Cd 1a 0.786 0.000 0.914
O 1a 0.286 0.000 0.142
O 1b 0.786 0.500 0.111
O 1a 0.787 0.000 0.215
O 1b 0.786 0.500 0.173
O 1a 0.285 0.000 0.305
O 1b 0.285 0.500 0.264
O 1a 0.285 0.000 0.012
O 1b 0.785 0.500 0.320
O 1a 0.785 0.000 0.069
O 1b 0.785 0.500 0.028
O 1a 0.785 0.000 0.489
O 1b 0.285 0.500 0.460
O 1a 0.785 0.000 0.552
O 1b 0.285 0.500 0.523
O 1a 0.785 0.000 0.635
O 1b 0.785 0.500 0.595
O 1a 0.785 0.000 0.361
O 1b 0.285 0.500 0.651
O 1a 0.285 0.000 0.417
O 1b 0.285 0.500 0.377
O 1a 0.286 0.000 0.820
O 1b 0.786 0.500 0.791
O 1a 0.286 0.000 0.884
O 1b 0.786 0.500 0.853
O 1a 0.785 0.000 0.956
O 1b 0.786 0.500 0.916
O 1a 0.285 0.000 0.692
O 1b 0.285 0.500 0.972
O 1a 0.785 0.000 0.748
O 1b 0.785 0.500 0.708
Ba has 7 or 8 O at 2.58–2.83 Å; Mg has 5 O at 1.97–2.23 Å; Zn has 5 O at 1.96–2.24 Å; Cd has 5 or 6 O at 2.21–2.46 Å.
By those neighbours, the Ba polyhedra share corners, edges and faces with one another and form sheets; the Mg polyhedra share corners and edges with one another and form sheets; the Zn polyhedra share corners and edges with one another and form sheets; the Cd polyhedra share corners and edges with one another and form sheets. All the bonds between cations and anions together form a three-dimensional network.

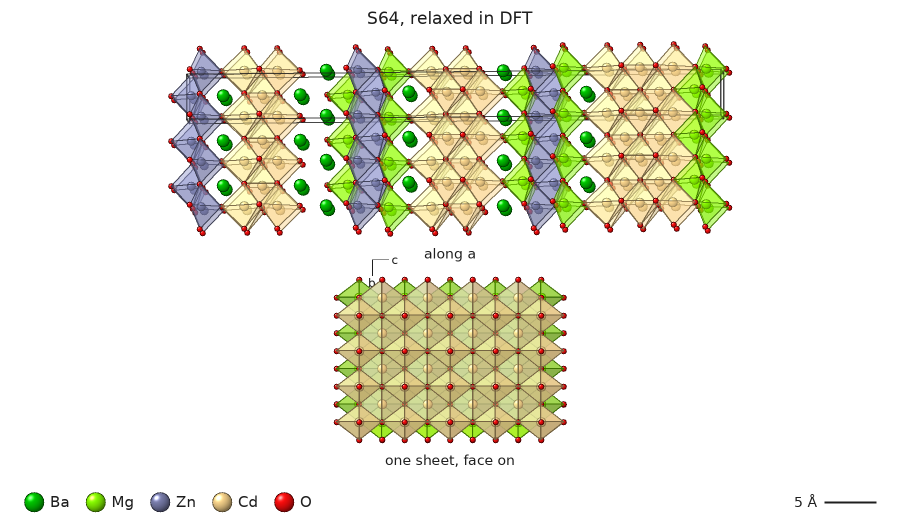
S64, relaxed in DFT, seen along a (above) and as one sheet, face on (below), with its conventional cell outlined. Polyhedra are drawn round Mg, Zn and Cd, and the bonds of Ba are left out.

Volume 13.58 Å³/atom. Energy +8.3 meV/atom above DFT's lowest, where the learned potential had +9.9 above its own lowest of these.
On the final k-mesh, 7×5×1, the largest force is 0.039 eV/Å.
The gap is 0.43 eV, and the smallest direct one 0.70 eV.
The valence top lies at k = (0.429, 0.400, 0.000) in the calculated cell's axes, and is, by the weights at the k-mesh's own edge, 74% O p, 16% Zn d and 8% Cd d. Its inverse masses along x, y and z are 0.14, 1.63 and 0.00 per electron mass.
The conduction bottom lies at k = (0.000, 0.000, 0.000) in the calculated cell's axes, and is, by the weights at the k-mesh's own edge, 46% Cd s, 27% O p and 20% O s. Its inverse masses along x, y and z are 3.74, 3.44 and 0.03 per electron mass.
The relaxation and the bands in r²SCAN+rVV10 took 26111 s on 16 CPU cores (AMD EPYC).
In our DFT code, on that code's own k-mesh, r²SCAN without rVV10 gives a gap of 0.35 eV and the hybrid with 22.2% exact exchange 1.95 eV. That share is 1/ε∞, with ε∞ = 4.50 from r²SCAN's linear response for F1-1, since this one's own ε∞ wasn't calculated. Adding the shift gives 2.03 eV.
The density of states per eV and atom, smeared by 0.1 eV, against the energy in eV from the valence top. An orbital's share counts only what lies in the atoms' spheres. Energies with no states are left out. Columns: total, O p, Zn d, Cd s, Cd d, Ba d.
-8.0: 0.83 0.07 0.00 0.01 0.67 0.00
-7.8: 1.45 0.09 0.00 0.01 1.22 0.00
-7.6: 1.52 0.07 0.00 0.00 1.32 0.00
-7.4: 1.40 0.05 0.00 0.00 1.25 0.00
-7.2: 1.14 0.03 0.00 0.00 1.04 0.00
-7.0: 1.22 0.03 0.00 0.00 1.14 0.00
-6.8: 1.31 0.02 0.00 0.00 1.24 0.00
-6.6: 0.65 0.01 0.00 0.00 0.61 0.00
-6.4: 0.18 0.00 0.00 0.00 0.17 0.00
-6.2: 0.15 0.03 0.06 0.00 0.03 0.00
-6.0: 0.36 0.08 0.20 0.00 0.00 0.00
-5.8: 0.77 0.14 0.51 0.00 0.00 0.00
-5.6: 0.81 0.13 0.56 0.00 0.00 0.00
-5.4: 0.79 0.11 0.58 0.00 0.00 0.00
-5.2: 0.74 0.08 0.57 0.00 0.00 0.00
-5.0: 0.69 0.06 0.56 0.00 0.00 0.00
-4.8: 0.51 0.04 0.42 0.00 0.00 0.00
-4.6: 0.40 0.07 0.22 0.02 0.02 0.00
-4.4: 0.50 0.16 0.12 0.04 0.05 0.00
-4.2: 0.69 0.24 0.10 0.06 0.08 0.00
-4.0: 0.75 0.27 0.12 0.06 0.07 0.00
-3.8: 0.60 0.23 0.09 0.04 0.05 0.00
-3.6: 0.46 0.19 0.06 0.02 0.02 0.00
-3.4: 0.45 0.20 0.06 0.01 0.02 0.00
-3.2: 0.58 0.27 0.07 0.01 0.03 0.00
-3.0: 0.56 0.27 0.06 0.01 0.02 0.00
-2.8: 0.54 0.28 0.04 0.01 0.02 0.00
-2.6: 0.62 0.34 0.04 0.01 0.03 0.00
-2.4: 0.71 0.41 0.04 0.00 0.03 0.00
-2.2: 0.80 0.47 0.04 0.00 0.04 0.00
-2.0: 0.86 0.50 0.05 0.00 0.04 0.00
-1.8: 0.97 0.58 0.05 0.00 0.04 0.00
-1.6: 0.94 0.57 0.05 0.00 0.04 0.00
-1.4: 1.01 0.63 0.04 0.00 0.05 0.01
-1.2: 0.97 0.61 0.05 0.00 0.04 0.01
-1.0: 0.96 0.61 0.04 0.00 0.04 0.00
-0.8: 0.82 0.53 0.04 0.00 0.05 0.00
-0.6: 0.59 0.38 0.04 0.00 0.04 0.00
-0.4: 0.30 0.19 0.02 0.00 0.02 0.00
-0.2: 0.08 0.05 0.01 0.00 0.01 0.00
0.0: 0.03 0.02 0.00 0.00 0.00 0.00
1.0: 0.01 0.00 0.00 0.00 0.00 0.00
1.2: 0.01 0.00 0.00 0.00 0.00 0.00
1.4: 0.02 0.00 0.00 0.00 0.00 0.00
1.6: 0.02 0.01 0.00 0.01 0.00 0.00
1.8: 0.03 0.01 0.00 0.01 0.00 0.00
2.0: 0.02 0.01 0.00 0.01 0.00 0.00
2.2: 0.03 0.01 0.00 0.01 0.00 0.00
2.4: 0.02 0.00 0.00 0.00 0.00 0.00
2.6: 0.04 0.01 0.00 0.01 0.00 0.00
2.8: 0.06 0.01 0.00 0.01 0.00 0.00
3.0: 0.08 0.02 0.00 0.01 0.00 0.00
3.2: 0.07 0.01 0.00 0.01 0.00 0.00
3.4: 0.16 0.03 0.00 0.02 0.01 0.01
3.6: 0.16 0.04 0.00 0.02 0.00 0.01
3.8: 0.15 0.03 0.00 0.02 0.00 0.01
4.0: 0.15 0.03 0.00 0.01 0.00 0.01
4.2: 0.16 0.03 0.00 0.02 0.00 0.02
4.4: 0.19 0.04 0.00 0.02 0.00 0.01
4.6: 0.17 0.03 0.00 0.01 0.00 0.02
4.8: 0.23 0.04 0.00 0.03 0.00 0.03
5.0: 0.24 0.04 0.00 0.04 0.00 0.02
5.2: 0.35 0.05 0.00 0.05 0.00 0.04
5.4: 0.33 0.05 0.00 0.05 0.00 0.03
5.6: 0.33 0.05 0.00 0.05 0.00 0.03
5.8: 0.44 0.07 0.00 0.05 0.01 0.05
6.0: 0.43 0.06 0.00 0.04 0.00 0.05
6.2: 0.33 0.05 0.00 0.03 0.00 0.04
6.4: 0.37 0.05 0.00 0.03 0.00 0.05
6.6: 0.32 0.04 0.00 0.02 0.00 0.04
6.8: 0.32 0.05 0.00 0.03 0.00 0.03
7.0: 0.31 0.04 0.00 0.02 0.00 0.03
7.2: 0.34 0.05 0.00 0.02 0.00 0.04
7.4: 0.38 0.05 0.00 0.02 0.00 0.04
7.6: 0.36 0.05 0.00 0.02 0.00 0.04
7.8: 0.36 0.05 0.00 0.02 0.00 0.04
8.0: 0.34 0.05 0.00 0.02 0.00 0.04
8.2: 0.44 0.07 0.00 0.02 0.01 0.06
8.4: 0.55 0.08 0.00 0.03 0.01 0.09
8.6: 0.63 0.09 0.00 0.02 0.01 0.12
8.8: 0.60 0.09 0.00 0.02 0.01 0.11

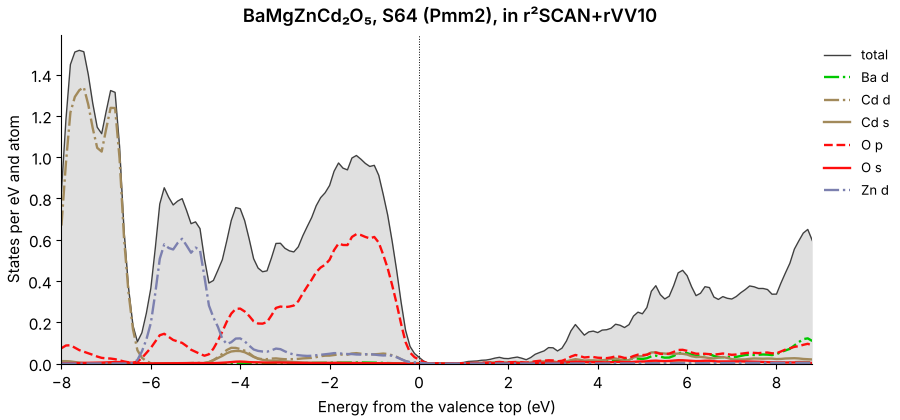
Density of states of S64, smeared by 0.1 eV. The gap on the k-mesh is 0.43 eV. The valence top has most weight on O p, and the conduction bottom on Cd s. No bands along a path were calculated for this cell of 60 atoms.

S67, an ordered state, has 60 atoms in the cell that was calculated.
Its relaxation, from the learned potential's structure, with the volume in Å³/atom, the pressure in GPa, the largest force in eV/Å and the energy in meV/atom above the last step's:
13.578 +0.09 0.032 0.00
13.587 +0.05 0.036 0.00
Relaxed:
Pm; a 3.487, b 4.454, c 52.498, α 90.0, β 90.0, γ 90.0
Ba 1b 0.295 0.500 0.071
Ba 1a 0.296 0.000 0.916
Ba 1b 0.791 0.500 0.421
Ba 1a 0.793 0.000 0.122
Ba 1a 0.791 0.000 0.265
Ba 1b 0.796 0.500 0.742
Mg 1b 0.291 0.500 0.305
Mg 1a 0.795 0.000 0.646
Mg 1b 0.295 0.500 0.626
Mg 1a 0.295 0.000 0.702
Mg 1b 0.796 0.500 0.956
Mg 1a 0.796 0.000 0.033
Zn 1a 0.291 0.000 0.382
Zn 1b 0.296 0.500 0.011
Zn 1a 0.296 0.000 0.977
Zn 1b 0.791 0.500 0.360
Zn 1a 0.791 0.000 0.326
Zn 1b 0.796 0.500 0.681
Cd 1a 0.291 0.000 0.462
Cd 1b 0.292 0.500 0.163
Cd 1a 0.292 0.000 0.524
Cd 1b 0.292 0.500 0.225
Cd 1a 0.292 0.000 0.586
Cd 1a 0.296 0.000 0.782
Cd 1b 0.792 0.500 0.493
Cd 1a 0.296 0.000 0.845
Cd 1b 0.792 0.500 0.557
Cd 1b 0.796 0.500 0.813
Cd 1a 0.792 0.000 0.194
Cd 1b 0.796 0.500 0.876
O 1a 0.792 0.000 0.492
O 1b 0.292 0.500 0.120
O 1a 0.792 0.000 0.556
O 1b 0.792 0.500 0.194
O 1a 0.295 0.000 0.628
O 1b 0.291 0.500 0.267
O 1a 0.791 0.000 0.364
O 1b 0.291 0.500 0.379
O 1a 0.291 0.000 0.420
O 1b 0.796 0.500 0.030
O 1a 0.796 0.000 0.812
O 1b 0.292 0.500 0.463
O 1a 0.796 0.000 0.875
O 1b 0.292 0.500 0.525
O 1a 0.796 0.000 0.958
O 1b 0.292 0.500 0.588
O 1a 0.795 0.000 0.683
O 1b 0.795 0.500 0.644
O 1a 0.296 0.000 0.740
O 1b 0.791 0.500 0.323
O 1a 0.292 0.000 0.163
O 1b 0.296 0.500 0.783
O 1a 0.292 0.000 0.224
O 1b 0.296 0.500 0.846
O 1a 0.291 0.000 0.307
O 1b 0.796 0.500 0.918
O 1a 0.296 0.000 0.015
O 1b 0.296 0.500 0.974
O 1a 0.795 0.000 0.072
O 1b 0.296 0.500 0.700
Ba has 7 or 8 O at 2.59–2.83 Å; Mg has 5 O at 1.98–2.23 Å; Zn has 5 O at 1.96–2.24 Å; Cd has 5 or 6 O at 2.20–2.46 Å.
By those neighbours, the Ba polyhedra share corners, edges and faces with one another and form sheets; the Mg polyhedra share corners and edges with one another and form sheets; the Zn polyhedra share corners and edges with one another and form sheets; the Cd polyhedra share corners and edges with one another and form sheets. All the bonds between cations and anions together form a three-dimensional network.

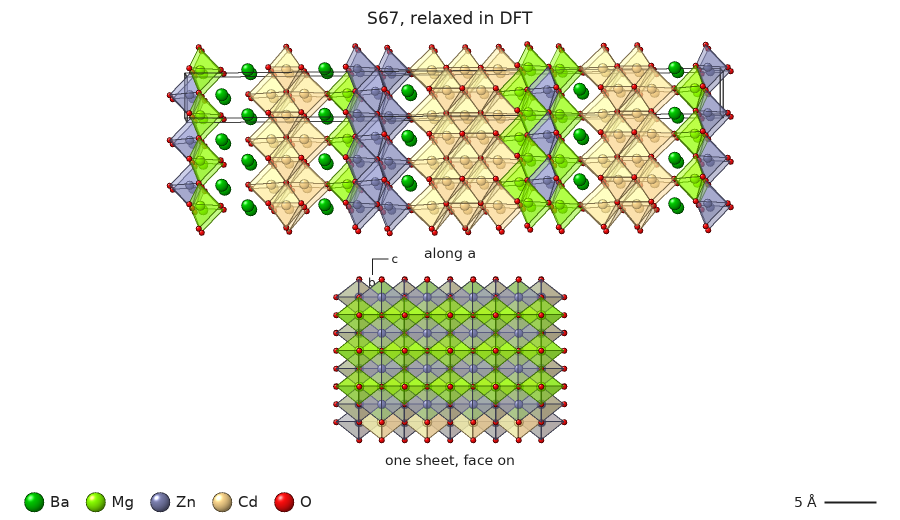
S67, relaxed in DFT, seen along a (above) and as one sheet, face on (below), with its conventional cell outlined. Polyhedra are drawn round Mg, Zn and Cd, and the bonds of Ba are left out.

S87, an ordered state of polymorph S64, has 60 atoms in the cell that was calculated.
Its relaxation, from the learned potential's structure, with the volume in Å³/atom, the pressure in GPa, the largest force in eV/Å and the energy in meV/atom above the last step's:
13.500 +0.74 0.227 +0.59
13.576 -0.05 0.040 0.00
Relaxed:
Pm; a 4.450, b 3.479, c 52.606, α 90.0, β 90.0, γ 90.0
Ba 1a 0.999 0.000 0.787
Ba 1b 0.499 0.500 0.736
Ba 1a 0.000 0.000 0.930
Ba 1a 0.501 0.000 0.406
Ba 1b 0.000 0.500 0.581
Ba 1a 0.000 0.000 0.250
Mg 1a 0.999 0.000 0.698
Mg 1a 0.000 0.000 0.991
Mg 1a 0.499 0.000 0.621
Mg 1b 0.000 0.500 0.046
Mg 1a 0.500 0.000 0.027
Mg 1b 0.500 0.500 0.290
Zn 1b 0.499 0.500 0.676
Zn 1b 0.500 0.500 0.969
Zn 1b 0.000 0.500 0.368
Zn 1a 0.500 0.000 0.345
Zn 1b 0.999 0.500 0.643
Zn 1a 0.000 0.000 0.312
Cd 1b 0.500 0.500 0.889
Cd 1a 0.999 0.000 0.858
Cd 1b 0.499 0.500 0.827
Cd 1a 0.500 0.000 0.541
Cd 1b 0.000 0.500 0.510
Cd 1a 0.501 0.000 0.478
Cd 1b 0.001 0.500 0.447
Cd 1b 0.500 0.500 0.210
Cd 1a 0.000 0.000 0.179
Cd 1b 0.500 0.500 0.148
Cd 1a 0.000 0.000 0.115
Cd 1b 0.500 0.500 0.086
O 1a 0.499 0.000 0.858
O 1b 0.000 0.500 0.889
O 1b 0.499 0.500 0.785
O 1b 0.999 0.500 0.827
O 1a 0.499 0.000 0.695
O 1a 0.999 0.000 0.736
O 1a 0.500 0.000 0.989
O 1b 0.998 0.500 0.680
O 1b 0.500 0.500 0.931
O 1b 0.000 0.500 0.972
O 1b 0.500 0.500 0.511
O 1a 0.000 0.000 0.540
O 1b 0.501 0.500 0.448
O 1a 0.001 0.000 0.477
O 1b 0.503 0.500 0.364
O 1b 0.002 0.500 0.405
O 1b 0.499 0.500 0.639
O 1a 0.004 0.000 0.349
O 1a 0.499 0.000 0.583
O 1a 0.999 0.000 0.623
O 1a 0.500 0.000 0.180
O 1b 0.000 0.500 0.209
O 1a 0.500 0.000 0.116
O 1b 0.000 0.500 0.147
O 1b 0.500 0.500 0.045
O 1b 0.000 0.500 0.085
O 1a 0.503 0.000 0.308
O 1a 0.000 0.000 0.028
O 1b 0.501 0.500 0.252
O 1b 0.002 0.500 0.292
Ba has 7 or 8 O at 2.58–2.83 Å; Mg has 5 O at 1.96–2.24 Å; Zn has 5 O at 1.96–2.25 Å; Cd has 5 or 6 O at 2.20–2.46 Å.
By those neighbours, the Ba polyhedra share corners, edges and faces with one another and form sheets; the Mg polyhedra share corners and edges with one another and form sheets; the Zn polyhedra share corners and edges with one another and form sheets; the Cd polyhedra share corners and edges with one another and form sheets. All the bonds between cations and anions together form a three-dimensional network.

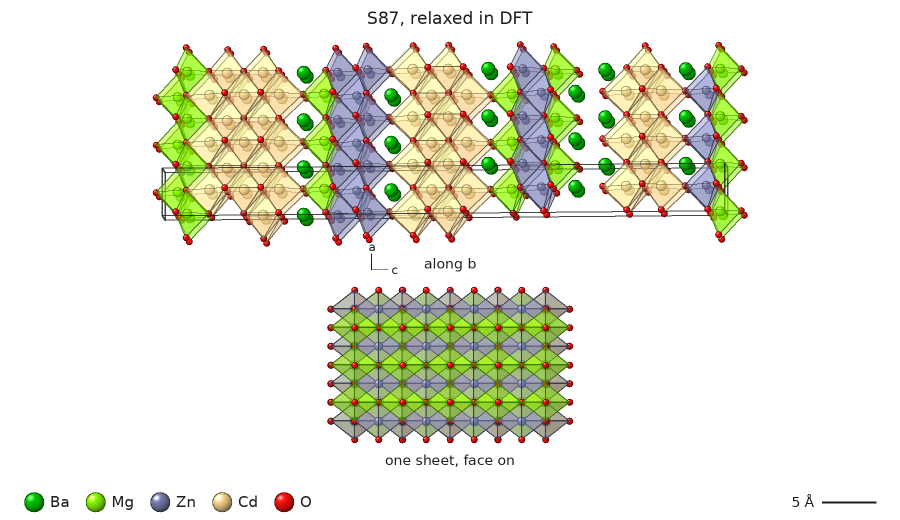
S87, relaxed in DFT, seen along b (above) and as one sheet, face on (below), with its conventional cell outlined. Polyhedra are drawn round Mg, Zn and Cd, and the bonds of Ba are left out.

Volume 13.58 Å³/atom. Energy +9.3 meV/atom above DFT's lowest, where the learned potential had +10.8 above its own lowest of these.
On the final k-mesh, 7×5×1, the largest force is 0.038 eV/Å.
The gap is 0.58 eV, and the smallest direct one 0.90 eV.
The valence top lies at k = (0.429, 0.400, 0.000) in the calculated cell's axes, and is, by the weights at the k-mesh's own edge, 73% O p, 18% Zn d and 6% Cd d, 2-fold degenerate or nearly so. Its inverse masses along x, y and z, as a mean over those bands, are 1.62, 0.14 and -0.01 per electron mass.
The conduction bottom lies at k = (0.000, 0.000, 0.000) in the calculated cell's axes, and is, by the weights at the k-mesh's own edge, 46% Cd s, 26% O p and 20% O s. Its inverse masses along x, y and z are 3.52, 3.80 and 0.07 per electron mass.
The relaxation and the bands in r²SCAN+rVV10 took 16628 s on 16 CPU cores (AMD EPYC), not counting earlier runs of it.
In our DFT code, on that code's own k-mesh, r²SCAN without rVV10 gives a gap of 0.49 eV and the hybrid with 22.2% exact exchange 2.13 eV. That share is 1/ε∞, with ε∞ = 4.50 from r²SCAN's linear response for F1-1, since this one's own ε∞ wasn't calculated. Adding the shift gives 2.23 eV.
The density of states per eV and atom, smeared by 0.1 eV, against the energy in eV from the valence top. An orbital's share counts only what lies in the atoms' spheres. Energies with no states are left out. Columns: total, O p, Zn d, Cd s, Cd d, Ba d.
-8.0: 0.67 0.06 0.00 0.01 0.53 0.00
-7.8: 1.21 0.09 0.00 0.01 1.00 0.00
-7.6: 1.53 0.07 0.00 0.01 1.32 0.00
-7.4: 1.56 0.06 0.00 0.00 1.39 0.00
-7.2: 1.15 0.04 0.00 0.00 1.03 0.00
-7.0: 0.99 0.03 0.00 0.00 0.90 0.00
-6.8: 1.43 0.03 0.00 0.00 1.34 0.00
-6.6: 1.09 0.01 0.00 0.00 1.04 0.00
-6.4: 0.24 0.01 0.01 0.00 0.21 0.00
-6.2: 0.17 0.03 0.06 0.00 0.04 0.00
-6.0: 0.28 0.06 0.14 0.00 0.00 0.00
-5.8: 0.51 0.10 0.32 0.00 0.00 0.00
-5.6: 0.65 0.10 0.45 0.00 0.00 0.00
-5.4: 0.80 0.12 0.57 0.00 0.00 0.00
-5.2: 0.75 0.10 0.55 0.00 0.00 0.00
-5.0: 0.70 0.07 0.55 0.00 0.01 0.00
-4.8: 0.74 0.05 0.62 0.00 0.01 0.00
-4.6: 0.51 0.05 0.39 0.01 0.01 0.00
-4.4: 0.41 0.11 0.14 0.02 0.03 0.00
-4.2: 0.59 0.21 0.08 0.05 0.07 0.00
-4.0: 0.72 0.26 0.09 0.06 0.08 0.00
-3.8: 0.68 0.26 0.09 0.05 0.06 0.00
-3.6: 0.54 0.21 0.09 0.03 0.03 0.00
-3.4: 0.47 0.20 0.07 0.02 0.02 0.00
-3.2: 0.52 0.24 0.06 0.01 0.02 0.00
-3.0: 0.60 0.29 0.07 0.01 0.02 0.00
-2.8: 0.53 0.27 0.04 0.01 0.02 0.00
-2.6: 0.54 0.29 0.04 0.01 0.02 0.00
-2.4: 0.69 0.39 0.04 0.00 0.03 0.00
-2.2: 0.79 0.46 0.04 0.00 0.03 0.00
-2.0: 0.86 0.50 0.04 0.00 0.04 0.00
-1.8: 0.95 0.56 0.05 0.00 0.04 0.00
-1.6: 1.01 0.62 0.04 0.00 0.04 0.01
-1.4: 0.96 0.60 0.04 0.00 0.05 0.01
-1.2: 1.00 0.63 0.04 0.00 0.05 0.01
-1.0: 0.98 0.62 0.04 0.00 0.05 0.00
-0.8: 0.89 0.57 0.04 0.00 0.05 0.00
-0.6: 0.67 0.43 0.04 0.00 0.04 0.00
-0.4: 0.37 0.24 0.03 0.00 0.03 0.00
-0.2: 0.12 0.08 0.01 0.00 0.01 0.00
0.0: 0.06 0.04 0.01 0.00 0.00 0.00
1.0: 0.01 0.00 0.00 0.00 0.00 0.00
1.4: 0.02 0.00 0.00 0.00 0.00 0.00
1.6: 0.02 0.01 0.00 0.01 0.00 0.00
1.8: 0.02 0.00 0.00 0.00 0.00 0.00
2.0: 0.04 0.01 0.00 0.01 0.00 0.00
2.2: 0.03 0.01 0.00 0.01 0.00 0.00
2.4: 0.02 0.00 0.00 0.00 0.00 0.00
2.6: 0.04 0.01 0.00 0.01 0.00 0.00
2.8: 0.07 0.01 0.00 0.01 0.00 0.00
3.0: 0.08 0.02 0.00 0.01 0.00 0.00
3.2: 0.05 0.01 0.00 0.00 0.00 0.00
3.4: 0.14 0.03 0.00 0.01 0.00 0.01
3.6: 0.16 0.04 0.00 0.02 0.01 0.01
3.8: 0.15 0.03 0.00 0.02 0.00 0.01
4.0: 0.18 0.03 0.00 0.02 0.00 0.01
4.2: 0.15 0.03 0.00 0.02 0.00 0.01
4.4: 0.17 0.03 0.00 0.02 0.00 0.01
4.6: 0.20 0.03 0.00 0.02 0.00 0.02
4.8: 0.15 0.03 0.00 0.02 0.00 0.02
5.0: 0.26 0.04 0.00 0.04 0.00 0.03
5.2: 0.31 0.05 0.00 0.04 0.00 0.03
5.4: 0.36 0.05 0.00 0.06 0.00 0.04
5.6: 0.29 0.04 0.00 0.04 0.00 0.02
5.8: 0.41 0.06 0.00 0.05 0.00 0.04
6.0: 0.43 0.06 0.00 0.04 0.01 0.05
6.2: 0.35 0.05 0.00 0.04 0.00 0.04
6.4: 0.36 0.05 0.00 0.03 0.00 0.04
6.6: 0.36 0.05 0.00 0.03 0.00 0.04
6.8: 0.33 0.05 0.00 0.03 0.00 0.03
7.0: 0.31 0.05 0.00 0.03 0.00 0.03
7.2: 0.33 0.05 0.00 0.02 0.00 0.03
7.4: 0.37 0.05 0.00 0.02 0.00 0.04
7.6: 0.31 0.04 0.00 0.02 0.00 0.04
7.8: 0.37 0.05 0.00 0.02 0.00 0.05
8.0: 0.34 0.05 0.00 0.02 0.00 0.05
8.2: 0.39 0.06 0.00 0.03 0.00 0.05
8.4: 0.50 0.08 0.00 0.03 0.01 0.07
8.6: 0.58 0.08 0.00 0.02 0.01 0.10
8.8: 0.70 0.10 0.00 0.02 0.01 0.13

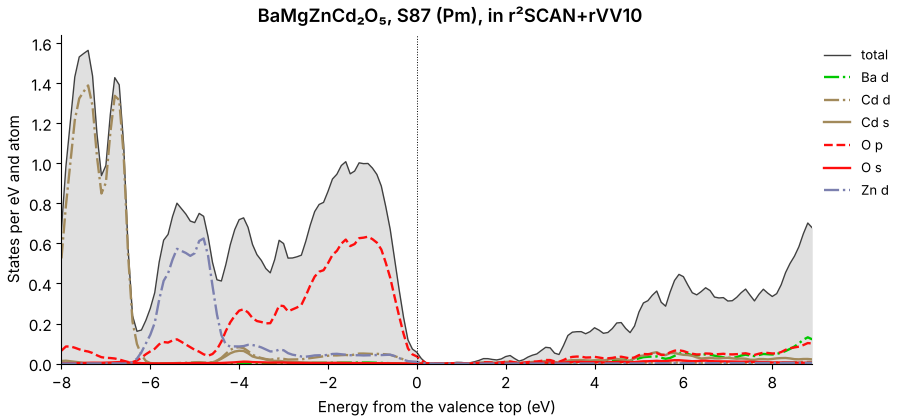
Density of states of S87, smeared by 0.1 eV. The gap on the k-mesh is 0.58 eV. The valence top has most weight on O p, and the conduction bottom on Cd s. No bands along a path were calculated for this cell of 60 atoms.
